# Thermal conductivity of the lattice: Se4Si3Cl4, polymorph S1

The DFT runs are in VASP (r²SCAN+rVV10).

The nominal charges in Se4Si3Cl4 are Se +4, Si -4 and Cl -1.

The phonons here are calculated in the learned interatomic potential that was used for the structure search.

Phonons carry heat in two ways. Each mode travels as a particle until it is scattered, which gives κ = Σ c·v·v·τ/V from its heat capacity c, group velocity v and lifetime τ. Where branches lie closer together than their widths, heat also passes between them like a wave. That second part, the coherence, comes from the terms of the Green–Kubo formula that join two different branches at one wave vector, each weighted by a Lorentzian of their difference in frequency with the sum of their widths. It is negligible in simple crystals, but its share grows with temperature, and it can dominate in large or soft cells. Both need the modes' widths, and so the cubic part of the energy.

## Polymorph S1

The structure (22 atoms in the primitive cell) is at rest in the potential, and its harmonic constants come from a supercell of 1606 atoms.

### How anharmonic it is

Six supercells were drawn at each temperature from the harmonic phonons' own distribution of displacements, with zero-point motion and without modes under 0.3 THz. The measure is the rms of the force that the harmonic constants miss, over the rms of the whole force. The test's supercell is smaller than the phonons', and has harmonic constants of its own. Perturbation theory is taken here to be rough where that passes 0.4.

| T (K) | All atoms | Si | Cl | Se |
| --- | --- | --- | --- | --- |
| 100 | 0.180 | 0.159 | 0.234 | 0.150 |
| 300 | 0.292 | 0.219 | 0.441 | 0.196 |
| 600 | 0.418 | 0.306 | 0.610 | 0.282 |

### Third-order force constants

Each atom of the primitive cell was moved by ±0.03 Å along each axis, together with each atom within 6.40 Å of it, in a supercell of 88 atoms. That took 31,320 supercells. From the force F on a third atom, Φ = −[F(+,+) − F(+,−) − F(−,+) + F(−,−)]/(4h²), where h is the step. The constants were kept for the 18,238 ordered sets of three atoms, the first in the primitive cell, that all lie within that range of one another. They should not depend on the order of the three, and averaging over the orders changed them by 0.28%. They should also sum to zero over any one atom, since moving the whole crystal costs nothing. The cut-off breaks that rule slightly, and restoring it changed them by 0.43%.

### Widths

A mode decays into two others, or merges with one, at a rate given by the golden rule, and its width is that rate over 2π. The sum runs over a mesh of 315 wave vectors, of which 158 are distinct, with tetrahedra for the conservation of energy. Natural isotopes add a width that doesn't depend on temperature. Widths here are full widths in THz, and a lifetime is τ = 1/(2π × width). These are the optical modes at Γ. The rule fails for a mode that is wider than its frequency, and overstates the isotopes' width in a flat branch. No separate long-range electric term is added to the phonons, so the splitting of longitudinal from transverse optical modes is missing at Γ and rough near it.

| Mode | THz | Width at 100 K | 300 K | 600 K | From isotopes | Lifetime at 300 K (ps) |
| --- | --- | --- | --- | --- | --- | --- |
| 4 | 0.57 | 0.0163 | 0.0505 | 0.1013 | 0.0000 | 3.15 |
| 5 | 0.83 | 0.0213 | 0.0657 | 0.1317 | 0.0001 | 2.42 |
| 6 | 1.32 | 0.0078 | 0.0238 | 0.0476 | 0.0012 | 6.38 |
| 7 | 1.36 | 0.0120 | 0.0363 | 0.0726 | 0.0009 | 4.29 |
| 8 | 1.42 | 0.0133 | 0.0406 | 0.0813 | 0.0008 | 3.85 |
| 9 | 1.46 | 0.0086 | 0.0266 | 0.0533 | 0.0011 | 5.76 |
| 10 | 1.51 | 0.0090 | 0.0275 | 0.0551 | 0.0013 | 5.52 |
| 11 | 1.63 | 0.0126 | 0.0379 | 0.0758 | 0.0013 | 4.06 |
| 12 | 1.63 | 0.0254 | 0.0759 | 0.1517 | 0.0015 | 2.06 |
| 13 | 1.70 | 0.0067 | 0.0205 | 0.0411 | 0.0015 | 7.22 |
| 14 | 1.71 | 0.0148 | 0.0450 | 0.0902 | 0.0011 | 3.45 |
| 15 | 1.75 | 0.0082 | 0.0249 | 0.0499 | 0.0017 | 5.97 |
| 16 | 1.80 | 0.0139 | 0.0425 | 0.0851 | 0.0013 | 3.64 |
| 17 | 1.88 | 0.0221 | 0.0705 | 0.1421 | 0.0014 | 2.21 |
| 18 | 2.15 | 0.0084 | 0.0264 | 0.0531 | 0.0006 | 5.91 |
| 19 | 2.16 | 0.0095 | 0.0302 | 0.0610 | 0.0004 | 5.20 |
| 20 | 2.26 | 0.0084 | 0.0269 | 0.0543 | 0.0008 | 5.75 |
| 21 | 2.43 | 0.0185 | 0.0559 | 0.1121 | 0.0017 | 2.76 |
| 22 | 2.71 | 0.0136 | 0.0423 | 0.0853 | 0.0018 | 3.61 |
| 23 | 2.91 | 0.0171 | 0.0516 | 0.1034 | 0.0008 | 3.04 |
| 24 | 3.05 | 0.0118 | 0.0359 | 0.0721 | 0.0037 | 4.01 |
| 25 | 3.27 | 0.0214 | 0.0635 | 0.1272 | 0.0008 | 2.47 |
| 26 | 3.27 | 0.0156 | 0.0485 | 0.0975 | 0.0009 | 3.22 |
| 27 | 3.78 | 0.0109 | 0.0499 | 0.1064 | 0.0006 | 3.15 |
| 28 | 4.07 | 0.0066 | 0.0204 | 0.0411 | 0.0036 | 6.65 |
| 29 | 4.44 | 0.0092 | 0.0271 | 0.0543 | 0.0024 | 5.39 |
| 30 | 4.47 | 0.0030 | 0.0096 | 0.0193 | 0.0444 | 2.95 |
| 31 | 4.58 | 0.0138 | 0.0485 | 0.0986 | 0.0130 | 2.59 |
| 32 | 4.60 | 0.0082 | 0.0286 | 0.0582 | 0.0143 | 3.71 |
| 33 | 4.70 | 0.0084 | 0.0292 | 0.0593 | 0.0210 | 3.17 |
| 34 | 4.81 | 0.0132 | 0.0370 | 0.0736 | 0.0049 | 3.79 |
| 35 | 5.16 | 0.0073 | 0.0243 | 0.0496 | 0.0064 | 5.19 |
| 36 | 5.60 | 0.0057 | 0.0220 | 0.0460 | 0.0000 | 7.24 |
| 37 | 6.27 | 0.0103 | 0.0334 | 0.0685 | 0.0000 | 4.76 |
| 38 | 6.47 | 0.0236 | 0.0626 | 0.1239 | 0.0121 | 2.13 |
| 39 | 6.57 | 0.0138 | 0.0372 | 0.0742 | 0.0601 | 1.64 |
| 40 | 6.60 | 0.0205 | 0.0541 | 0.1069 | 0.0343 | 1.80 |
| 41 | 6.65 | 0.0028 | 0.0086 | 0.0181 | 0.0174 | 6.12 |
| 42 | 6.66 | 0.0047 | 0.0127 | 0.0252 | 0.0055 | 8.75 |
| 43 | 6.68 | 0.0223 | 0.0585 | 0.1156 | 0.0618 | 1.32 |
| 44 | 6.78 | 0.0094 | 0.0499 | 0.1073 | 0.0009 | 3.13 |
| 45 | 7.26 | 0.0202 | 0.0742 | 0.1540 | 0.0000 | 2.15 |
| 46 | 7.40 | 0.0136 | 0.0535 | 0.1121 | 0.0082 | 2.58 |
| 47 | 10.89 | 0.0370 | 0.1153 | 0.2339 | 0.0019 | 1.36 |
| 48 | 11.27 | 0.0197 | 0.0538 | 0.1071 | 0.0006 | 2.93 |
| 49 | 11.63 | 0.0782 | 0.1976 | 0.3895 | 0.0000 | 0.805 |
| 50 | 11.79 | 0.0372 | 0.0914 | 0.1795 | 0.1009 | 0.828 |
| 51 | 12.08 | 0.0161 | 0.0577 | 0.1190 | 0.0000 | 2.76 |
| 52 | 12.71 | 0.0007 | 0.0071 | 0.0169 | the rule fails | none |
| 53 | 12.72 | 0.0006 | 0.0057 | 0.0137 | 1.3012 | 0.122 |
| 54 | 13.30 | 0.0319 | 0.0805 | 0.1576 | 0.0262 | 1.49 |
| 55 | 13.55 | 0.1076 | 0.2511 | 0.4850 | 0.0184 | 0.590 |
| 56 | 13.63 | 0.0233 | 0.0615 | 0.1215 | 0.0073 | 2.31 |
| 57 | 14.35 | 0.0255 | 0.0605 | 0.1170 | 0.0311 | 1.74 |
| 58 | 14.53 | 0.0233 | 0.0522 | 0.1002 | 0.0164 | 2.32 |
| 59 | 14.97 | 0.0104 | 0.0242 | 0.0465 | 0.0308 | 2.89 |
| 60 | 15.13 | 0.0333 | 0.0745 | 0.1426 | 0.0422 | 1.36 |
| 61 | 18.17 | 0.0014 | 0.0039 | 0.0078 | 0.1990 | 0.784 |
| 62 | 18.19 | 0.0010 | 0.0027 | 0.0053 | 0.1595 | 0.981 |
| 63 | 18.22 | 0.0007 | 0.0021 | 0.0041 | 0.0891 | 1.75 |
| 64 | 18.32 | 0.0004 | 0.0009 | 0.0017 | 0.0825 | 1.91 |
| 65 | 18.57 | 0.0006 | 0.0015 | 0.0029 | 0.2027 | 0.780 |
| 66 | 18.91 | 0.0022 | 0.0053 | 0.0102 | 0.0566 | 2.57 |

Over the whole mesh at 300 K, with the branches numbered by frequency and the means weighted by heat capacity:

| Branch | Mean THz | Heat capacity (kJ/(m³ K)) | Mean speed (km/s) | Mean width (THz) | Particle conductivity (mW/(m K)) |
| --- | --- | --- | --- | --- | --- |
| 1 | 0.70 | 23.0 | 0.939 | 0.0522 | 43.1 |
| 2 | 0.84 | 23.0 | 0.939 | 0.0422 | 40.1 |
| 3 | 0.97 | 23.0 | 0.939 | 0.0357 | 49.8 |
| 4 | 1.08 | 23.0 | 0.799 | 0.0357 | 35.7 |
| 5 | 1.19 | 23.0 | 0.693 | 0.0293 | 47.4 |
| 6 | 1.30 | 23.0 | 0.410 | 0.0283 | 9.9 |
| 7 | 1.36 | 23.0 | 0.383 | 0.0284 | 10.0 |
| 8 | 1.43 | 23.0 | 0.382 | 0.0317 | 11.8 |
| 9 | 1.48 | 23.0 | 0.328 | 0.0359 | 5.4 |
| 10 | 1.52 | 23.0 | 0.269 | 0.0372 | 3.6 |
| 11 | 1.57 | 23.0 | 0.320 | 0.0428 | 4.8 |
| 12 | 1.62 | 23.0 | 0.287 | 0.0502 | 3.2 |
| 13 | 1.67 | 22.9 | 0.313 | 0.0426 | 3.9 |
| 14 | 1.72 | 22.9 | 0.279 | 0.0469 | 2.9 |
| 15 | 1.78 | 22.9 | 0.354 | 0.0463 | 5.9 |
| 16 | 1.85 | 22.9 | 0.332 | 0.0480 | 5.5 |
| 17 | 1.93 | 22.9 | 0.413 | 0.0593 | 6.6 |
| 18 | 2.02 | 22.9 | 0.484 | 0.0838 | 10.2 |
| 19 | 2.21 | 22.8 | 0.678 | 0.0337 | 22.0 |
| 20 | 2.34 | 22.8 | 0.604 | 0.0361 | 15.8 |
| 21 | 2.49 | 22.8 | 0.565 | 0.0408 | 14.9 |
| 22 | 2.68 | 22.7 | 0.675 | 0.0421 | 18.7 |
| 23 | 2.89 | 22.7 | 0.542 | 0.0462 | 8.9 |
| 24 | 3.03 | 22.6 | 0.493 | 0.0509 | 7.3 |
| 25 | 3.38 | 22.5 | 0.619 | 0.0405 | 14.2 |
| 26 | 3.48 | 22.5 | 0.625 | 0.0398 | 13.2 |
| 27 | 3.82 | 22.4 | 0.875 | 0.0384 | 37.2 |
| 28 | 4.12 | 22.3 | 0.679 | 0.0259 | 23.1 |
| 29 | 4.37 | 22.2 | 0.330 | 0.0372 | 5.7 |
| 30 | 4.46 | 22.1 | 0.321 | 0.0378 | 5.1 |
| 31 | 4.53 | 22.1 | 0.200 | 0.0464 | 1.7 |
| 32 | 4.59 | 22.1 | 0.239 | 0.0516 | 2.3 |
| 33 | 4.65 | 22.0 | 0.199 | 0.0657 | 2.0 |
| 34 | 4.70 | 22.0 | 0.245 | 0.0797 | 1.5 |
| 35 | 5.04 | 21.9 | 0.724 | 0.0466 | 17.1 |
| 36 | 5.27 | 21.8 | 0.846 | 0.0471 | 18.8 |
| 37 | 6.43 | 21.2 | 0.333 | 0.0635 | 2.6 |
| 38 | 6.50 | 21.1 | 0.093 | 0.1319 | 0.1 |
| 39 | 6.56 | 21.1 | 0.115 | 0.1140 | 0.2 |
| 40 | 6.58 | 21.1 | 0.178 | 0.1023 | 0.7 |
| 41 | 6.62 | 21.0 | 0.089 | 0.1201 | 0.2 |
| 42 | 6.64 | 21.0 | 0.143 | 0.1049 | 0.7 |
| 43 | 6.69 | 21.0 | 0.083 | 0.0926 | 0.1 |
| 44 | 6.72 | 21.0 | 0.092 | 0.0975 | 0.2 |
| 45 | 7.31 | 20.6 | 0.097 | 0.2792 | 0.1 |
| 46 | 7.36 | 20.6 | 0.081 | 0.1933 | 0.0 |
| 47 | 11.03 | 17.9 | 0.310 | 0.1990 | 0.5 |
| 48 | 11.17 | 17.8 | 0.256 | 0.1708 | 0.5 |
| 49 | 11.76 | 17.3 | 0.195 | 0.1845 | 0.2 |
| 50 | 11.86 | 17.2 | 0.376 | 0.1825 | 2.1 |
| 51 | 12.66 | 16.6 | 0.457 | 1.7436 | 11.4 |
| 52 | 12.71 | 16.5 | 0.024 | the rule fails | 0.0 |
| 53 | 12.84 | 16.4 | 0.521 | 0.2943 | 3.2 |
| 54 | 13.13 | 16.2 | 0.594 | 0.0891 | 4.2 |
| 55 | 13.60 | 15.8 | 0.742 | 0.0988 | 6.0 |
| 56 | 13.84 | 15.6 | 0.794 | 0.0926 | 6.2 |
| 57 | 14.34 | 15.2 | 0.723 | 0.1027 | 6.6 |
| 58 | 14.58 | 14.9 | 0.949 | 0.0934 | 10.8 |
| 59 | 15.06 | 14.5 | 0.589 | 0.0841 | 4.2 |
| 60 | 15.22 | 14.4 | 0.373 | 0.1174 | 1.1 |
| 61 | 18.20 | 11.9 | 0.239 | 0.1537 | 0.4 |
| 62 | 18.24 | 11.9 | 0.254 | 0.1637 | 0.3 |
| 63 | 18.37 | 11.8 | 0.419 | 0.1231 | 1.2 |
| 64 | 18.54 | 11.6 | 0.595 | 0.0948 | 4.0 |
| 65 | 18.72 | 11.5 | 0.618 | 0.0730 | 5.0 |
| 66 | 18.98 | 11.3 | 0.737 | 0.1022 | 8.1 |

The heat capacity comes to 1.32 MJ/(m³ K), and the last column to 0.610 W/(m K). The mean mode moves at 0.44 km/s and has a width of 0.13 THz, against a mean spacing between branches of 19.54/66 = 0.30 THz. Weighted by the particle conductivity, the median speed is 1.09 km/s, the median lifetime 4.6 ps and the median mean free path 4.5 nm.

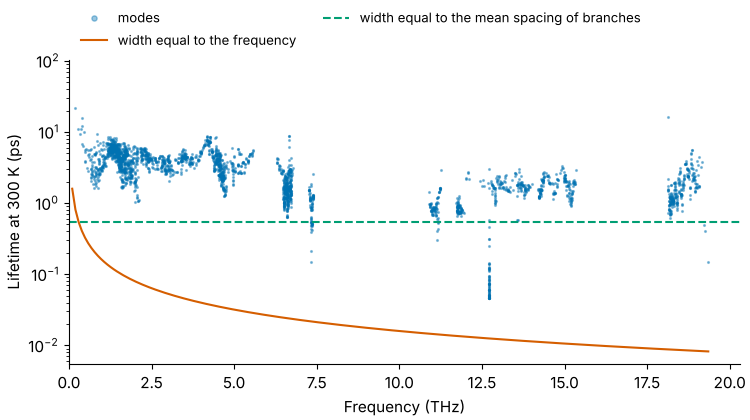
The lifetimes at 300 K of 2,500 modes of S1, picked at random from the mesh's distinct wave vectors. Modes below the dashed line overlap their neighbours, as do some above it where branches crowd. Below the solid line a mode would hardly oscillate, and none of those drawn lies there. The short lifetimes in flat branches from 12.7 THz up are probably artefacts of the rule for isotopes, which fails there.

### The conductivity

Conductivities are in W/(m K). x, y and z are the Cartesian axes in which the conventional cell's unit vectors are a = (−1.000, 0.000, 0.000), b = (−0.001, −1.000, 0.000), c = (0.029, 0.139, 0.990).

| T (K) | xx | yy | zz | yz | xz | xy | Mean as particles | Mean between branches | Mean in total | Width ÷ frequency, capped at 100%, mean by heat capacity |
| --- | --- | --- | --- | --- | --- | --- | --- | --- | --- | --- |
| 50 | 3.921 | 2.356 | 0.649 | 0.000 | 0.025 | 0.066 | 2.265 | 0.044 | 2.309 | 0.4% |
| 100 | 2.559 | 1.578 | 0.349 | −0.002 | 0.012 | 0.035 | 1.421 | 0.075 | 1.495 | 0.6% |
| 150 | 1.933 | 1.230 | 0.261 | −0.003 | 0.007 | 0.020 | 1.047 | 0.095 | 1.141 | 0.9% |
| 200 | 1.581 | 1.041 | 0.223 | −0.004 | 0.005 | 0.012 | 0.839 | 0.110 | 0.948 | 1.1% |
| 300 | 1.202 | 0.834 | 0.189 | −0.004 | 0.001 | 0.004 | 0.610 | 0.131 | 0.742 | 1.5% |
| 400 | 0.998 | 0.718 | 0.174 | −0.004 | −0.001 | 0.001 | 0.484 | 0.146 | 0.630 | 2.0% |
| 500 | 0.870 | 0.642 | 0.166 | −0.004 | −0.002 | 0.000 | 0.402 | 0.157 | 0.559 | 2.4% |
| 600 | 0.782 | 0.590 | 0.161 | −0.004 | −0.003 | −0.001 | 0.345 | 0.166 | 0.511 | 2.9% |
| 750 | 0.693 | 0.536 | 0.158 | −0.004 | −0.004 | −0.001 | 0.286 | 0.176 | 0.462 | 3.6% |
| 900 | 0.633 | 0.499 | 0.157 | −0.004 | −0.005 | −0.002 | 0.245 | 0.185 | 0.430 | 4.2% |

At 300 K the principal values are 0.189, 0.834 and 1.20, and the terms between branches give 18% of the mean. From 300 to 600 K the mean goes as T to the power −0.54, where particles with a classical heat capacity would give −1. The value at 50 K hangs on few modes, and is the least sure.

With the heat capacity C, the mean conductivity gives the diffusivity κ/C, which sets how fast a change of temperature spreads, and the effusivity √(κC), which sets how much heat a surface takes up.

| T (K) | κ (W/(m K)) | C (MJ/(m³ K)) | Diffusivity (mm²/s) | Effusivity (W √s/(m² K)) |
| --- | --- | --- | --- | --- |
| 100 | 1.50 | 0.844 | 1.77 | 1120 |
| 300 | 0.742 | 1.32 | 0.561 | 990 |
| 600 | 0.511 | 1.46 | 0.349 | 860 |

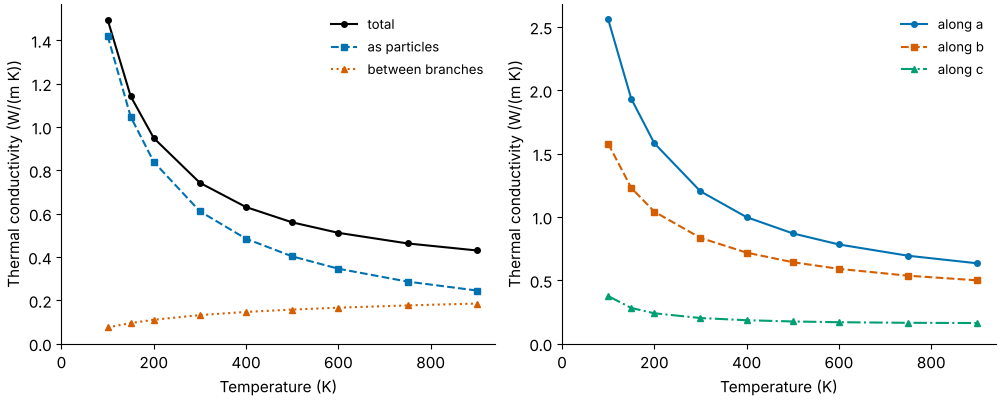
The lattice's thermal conductivity of S1, from the first run (on a mesh, with Lorentzian lines), as the mean over directions with its two parts (left), and in total along the conventional cell's axes (right).

### Which phonons carry it

| Frequency (THz) | Particle conductivity at 300 K (mW/(m K)) |
| --- | --- |
| 0.00 to 0.98 | 141.3 |
| 0.98 to 1.96 | 146.1 |
| 1.96 to 2.93 | 89.5 |
| 2.93 to 3.91 | 53.6 |
| 3.91 to 4.89 | 64.7 |
| 4.89 to 5.87 | 34.1 |
| 5.87 to 6.85 | 4.8 |
| 6.85 to 7.82 | 0.1 |
| 7.82 to 8.80 | 0.0 |
| 8.80 to 9.78 | 0.0 |
| 9.78 to 10.76 | 0.0 |
| 10.76 to 11.74 | 1.0 |
| 11.74 to 12.71 | 13.7 |
| 12.71 to 13.69 | 12.4 |
| 13.69 to 14.67 | 22.1 |
| 14.67 to 15.65 | 7.7 |
| 15.65 to 16.63 | 0.0 |
| 16.63 to 17.60 | 0.0 |
| 17.60 to 18.58 | 5.2 |
| 18.58 to 19.56 | 13.7 |

| Mean free path up to (nm) | Share of the particle conductivity |
| --- | --- |
| 0.48 | 0.9% |
| 0.96 | 3.2% |
| 1.9 | 13.7% |
| 3.9 | 42.1% |
| 7.7 | 72.9% |
| 15 | 90.3% |
| 31 | 99.3% |

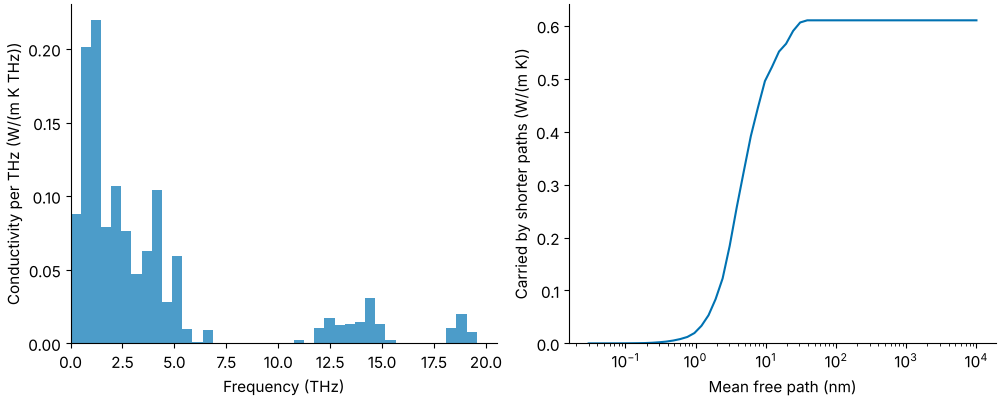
Which phonons of S1 carry the particle part of the conductivity at 300 K, by frequency (left) and accumulated over mean free path (right). Half of it comes from under 2.2 THz, and half from paths shorter than 4.5 nm.

Walls a distance L apart add a rate of about v/L to each mode. This is the mean conductivity with them, taking the terms between branches as unchanged, beside that of an isotopically pure crystal.

| T (K) | Large crystal | L = 10 nm | L = 30 nm | L = 100 nm | L = 1,000 nm | No isotopes |
| --- | --- | --- | --- | --- | --- | --- |
| 100 | 1.50 | 0.638 | 0.967 | 1.25 | 1.46 | unbounded in this theory |
| 300 | 0.742 | 0.533 | 0.641 | 0.705 | 0.738 | unbounded in this theory |
| 600 | 0.511 | 0.436 | 0.479 | 0.500 | 0.510 | unbounded in this theory |

### Convergence

At 300 K, as means over directions in W/(m K):

| Run | Wave vectors | Range of the constants (Å) | As particles | Between branches | Total |
| --- | --- | --- | --- | --- | --- |
| Main | 315 | 6.40 | 0.610 | 0.131 | 0.742 |
| Coarser mesh | 105 | 6.40 | 0.599 | 0.130 | 0.729 |
| Coarser mesh and shorter range | 105 | 5.20 | 0.714 | 0.125 | 0.839 |

The bar below also uses the test against r²SCAN+rVV10 that was made for the thermal expansion, in which the potential's harmonic forces were 1.02 times DFT's, and its anharmonic ones 1.00 times.

The runs' differences give an error bar on the mean at 300 K. Where the finer mesh gives more, what a mesh misses is taken to go as its spacing. The particle part goes as the harmonic constants to the power 3.5, over the square of the cubic ones, and the coherence roughly as the root of the harmonic ones. Scaling each set to match DFT's forces gives the last two rows.

| Source | Arithmetic | Change (W/(m K)) |
| --- | --- | --- |
| Mesh, carried on to an endless one | (0.742 − 0.729)/(∛(315/105) − 1) | 0.029 |
| Range of the constants | 0.839 − 0.729 | 0.110 |
| The potential against DFT, in the particle part | 0.610 × (1.00²/1.02^3.5 − 1) | −0.041 |
| The potential against DFT, in the coherence | 0.131 × (1/√1.02 − 1) | −0.001 |

The root of the sum of their squares is 0.121 W/(m K).

A finite mesh misses the longest sound waves, and relaxation times treat collisions that keep the crystal momentum as if they resisted the flow. Both tend to make the value too low, and leaving out four-phonon scattering and defects makes it too high.

## The polymorph's values

At 300 K the mean is 0.74 ± 0.12 W/(m K). That bar is the mean's alone, and covers the mesh and the range of the third-order constants, and the potential's difference from DFT. It doesn't cover the harmonic supercell's size, four-phonon scattering, the shift of frequencies with temperature or defects, which may matter more.

At 300 K S1 conducts 1.20, 0.834 and 0.202 W/(m K) along its conventional axes a, b and c. Half of its particle part comes from mean free paths under 4.5 nm, and grains of 30 nm would bring the mean down to 0.641 W/(m K).

The formula for the coherence counts beating within one layer, chain or molecular unit as flow, even where no force joins that unit to the next. So it can overstate the conductivity across weak bonds, and with it the mean, which the bar doesn't cover. In S1 a shorter range for the third-order constants changes the value by 15%, so it isn't converged in that range. In S1 42% of the rms force at 600 K isn't harmonic, so its values at that temperature and above are rough. For Cl in S1 44% of the rms force isn't harmonic at 300 K, so that element's motion is rough from there. No separate long-range electric term is added to the phonons, so the splitting of longitudinal from transverse optical modes is missing at Γ and rough near it. The values are for a perfect crystal, and assume that the phase survives at each temperature.




Further known sources of error: a numerical error that none of the above covers.